# Inelastic neutron scattering: Al5Bi2Cl21, polymorph S458

The nominal charges in Al5Bi2Cl21 are Al +3, Bi +3 and Cl -1.

The phonons here are calculated in the learned interatomic potential that was used for the structure search.

A neutron that creates a phonon loses that phonon's energy, so the scattering at each momentum transfer Q maps the spectrum. For one mode of angular frequency ω and eigenvector e, the strength is |Σ b·exp(−Q·U·Q/2)·(Q·e)/√m|²·(n + 1)·ħ/(2ω). Σ runs over the primitive cell's N atoms, b is the natural element's coherent scattering length in pymatgen's table, U the atom's mean square displacement, m its mass and n the mode's occupation. The dynamical matrix is taken at Q with the atoms' positions in its phases, so e already holds the phase factor through which the atoms interfere. S(Q, E) is the sum of the strengths in an energy bin, averaged over the directions of Q, and divided by N and by the bin's width. Modes under 0.1 THz are left out.

## Polymorph S458

The phonons are the learned potential's, from a supercell of 1680 atoms. In each of 40 shells of Q, 0.25 1/Å thick, 100 vectors were drawn at random. The table gives S(Q, E) in thousandths of fm² per meV and atom, averaged over ranges of Q in 1/Å. Empty rows are skipped. Below the optical modes the scattering comes from few of the vectors, and is the least sure. Warming fills the low modes, but its thermal factor also weakens every one-phonon line, so the warm spectrum can lie under the cold one at high energies.

| Energy (meV) | 20 K, Q 0 to 2 | 20 K, Q 2 to 4 | 20 K, Q 4 to 6 | 20 K, Q 6 to 8 | 20 K, Q 8 to 10 | 300 K, Q 2 to 10 |
| --- | --- | --- | --- | --- | --- | --- |
| 0.0 to 1.6 | 2.2 | 55.4 | 170.7 | 302.1 | 510.0 | 1016.0 |
| 1.6 to 3.1 | 8.2 | 137.9 | 384.3 | 598.5 | 920.3 | 1372.9 |
| 3.1 to 4.7 | 10.3 | 150.8 | 359.7 | 631.0 | 923.3 | 994.5 |
| 4.7 to 6.3 | 10.0 | 95.7 | 238.4 | 456.0 | 660.1 | 597.4 |
| 6.3 to 7.8 | 11.7 | 108.2 | 256.1 | 467.4 | 688.7 | 479.2 |
| 7.8 to 9.4 | 9.9 | 92.9 | 222.9 | 398.4 | 577.8 | 357.4 |
| 9.4 to 11.0 | 6.3 | 61.2 | 146.4 | 257.6 | 372.1 | 210.0 |
| 11.0 to 12.5 | 9.7 | 92.7 | 217.1 | 381.4 | 573.9 | 269.9 |
| 12.5 to 14.1 | 9.9 | 93.8 | 224.3 | 390.5 | 538.7 | 269.7 |
| 14.1 to 15.7 | 8.6 | 69.1 | 180.6 | 301.9 | 461.5 | 211.9 |
| 15.7 to 17.2 | 10.1 | 76.5 | 191.8 | 346.4 | 495.1 | 220.0 |
| 17.2 to 18.8 | 8.3 | 64.6 | 160.7 | 284.1 | 389.8 | 171.6 |
| 18.8 to 20.4 | 6.0 | 43.8 | 117.8 | 198.2 | 291.4 | 116.3 |
| 20.4 to 21.9 | 4.1 | 30.7 | 77.9 | 134.2 | 191.3 | 68.9 |
| 21.9 to 23.5 | 4.8 | 37.5 | 93.5 | 169.0 | 243.6 | 84.1 |
| 23.5 to 25.1 | 8.3 | 68.5 | 173.1 | 292.4 | 426.3 | 153.8 |
| 25.1 to 26.6 | 4.5 | 43.5 | 112.6 | 180.6 | 264.8 | 94.2 |
| 26.6 to 28.2 | 4.7 | 34.7 | 85.5 | 149.2 | 232.4 | 69.5 |
| 28.2 to 29.8 | 6.9 | 46.2 | 117.8 | 190.4 | 285.6 | 84.2 |
| 29.8 to 31.3 | 5.3 | 33.3 | 78.0 | 142.6 | 214.5 | 63.5 |
| 31.3 to 32.9 | 6.8 | 40.4 | 104.2 | 184.3 | 269.4 | 79.7 |
| 32.9 to 34.4 | 4.5 | 25.4 | 65.9 | 115.4 | 168.5 | 45.7 |
| 34.4 to 36.0 | 2.8 | 16.0 | 36.7 | 68.8 | 101.3 | 27.1 |
| 36.0 to 37.6 | 2.5 | 12.4 | 30.7 | 58.7 | 81.1 | 23.4 |
| 37.6 to 39.1 | 9.0 | 43.4 | 102.2 | 195.0 | 280.7 | 86.8 |
| 39.1 to 40.7 | 2.4 | 7.7 | 22.9 | 40.8 | 54.9 | 17.3 |
| 40.7 to 42.3 | 1.1 | 4.4 | 13.2 | 21.1 | 30.2 | 9.3 |
| 42.3 to 43.8 | 1.4 | 5.1 | 17.4 | 29.9 | 41.4 | 12.0 |
| 43.8 to 45.4 | 1.3 | 4.9 | 15.6 | 28.3 | 38.8 | 10.7 |
| 45.4 to 47.0 | 0.7 | 2.2 | 7.3 | 14.9 | 18.1 | 5.2 |
| 47.0 to 48.5 | 1.0 | 3.1 | 10.9 | 19.8 | 25.5 | 7.6 |
| 48.5 to 50.1 | 0.6 | 2.0 | 7.2 | 12.4 | 16.6 | 4.8 |
| 50.1 to 51.7 | 1.0 | 2.9 | 9.7 | 18.3 | 25.2 | 7.0 |
| 51.7 to 53.2 | 1.1 | 3.5 | 12.0 | 22.8 | 30.1 | 8.6 |
| 53.2 to 54.8 | 1.0 | 3.2 | 11.4 | 22.4 | 28.9 | 8.2 |
| 54.8 to 56.4 | 0.2 | 0.8 | 2.5 | 5.5 | 8.3 | 2.0 |
| 56.4 to 57.9 | 0.0 | 0.2 | 0.9 | 3.0 | 2.5 | 0.8 |
| 57.9 to 59.5 | 0.1 | 0.2 | 0.9 | 1.8 | 3.0 | 0.7 |
| 59.5 to 61.1 | 0.0 | 0.0 | 0.1 | 0.2 | 1.3 | 0.1 |

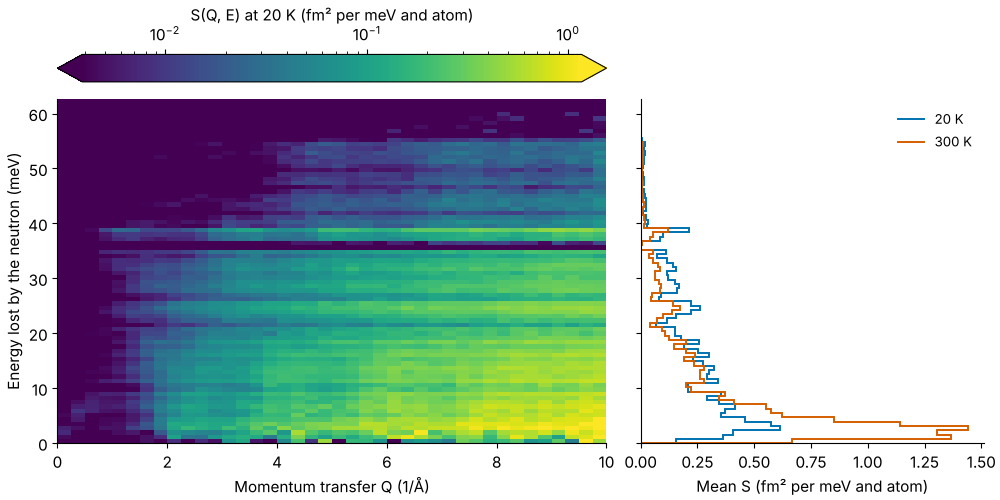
The coherent one-phonon scattering by a powder of S458 at 20 K (left, on a logarithmic scale), and its mean over Q from 2 to 10 1/Å at two temperatures (right). The speckle comes from sampling 100 vectors in each shell of Q.

These are the peaks of the mean spectrum at 20 K. A peak is a bin, 0.78 meV wide, that stands over three combined standard errors above the dip between it and any higher one. The search starts after the first bin that lies wholly above 0.1 THz, and at most the ten highest are listed.

| Energy (meV) | THz | S (fm² per meV and atom) | Standard error of S over ten batches of directions |
| --- | --- | --- | --- |
| 2.7 | 0.66 | 0.6147 | ±0.0128 |
| 6.7 | 1.61 | 0.4156 | ±0.0135 |
| 9.0 | 2.18 | 0.3520 | ±0.0060 |
| 11.4 | 2.74 | 0.3402 | ±0.0035 |
| 13.7 | 3.31 | 0.3241 | ±0.0050 |
| 16.0 | 3.88 | 0.3007 | ±0.0041 |
| 18.4 | 4.45 | 0.2587 | ±0.0057 |
| 24.7 | 5.96 | 0.2591 | ±0.0052 |
| 28.6 | 6.91 | 0.1693 | ±0.0027 |
| 38.8 | 9.37 | 0.2126 | ±0.0033 |

## Limits

As a test, six supercells were drawn from the harmonic phonons' own distribution of displacements, with zero-point motion. This is the rms force that the harmonic constants miss in them, as a share of the whole, at the first of 100, 300 and 600 K where it passes 40%. The test's supercell is smaller than the phonons', and has harmonic constants of its own. A large share need not shift an element's mean frequency much.

| T (K) | All atoms of S458 | Al | Cl | Bi |
| --- | --- | --- | --- | --- |
| 300 | 31% | 28% | 31% | 41% |
| 600 | 42% | 40% | 42% | 50% |

The bars cover the sampling alone. Incoherent scattering, absorption, scattering by several phonons and the modes' widths are left out, as is which Q and E an instrument can reach. With the force constants interpolated between the supercell's own wave vectors, S458 has imaginary modes down to 0.27i THz, which are left out of any sum that meets them. At q = (−1/5, 1/5, 0) in the conventional cell's reciprocal axes, interpolation gives 0.27i THz, and a supercell that holds that wave vector gives 0.29 THz. So that mode is an artefact of the interpolation. In S458 42% of the rms force at 600 K isn't harmonic, so its values at that temperature and above are rough. For Bi in S458 41% of the rms force isn't harmonic at 300 K, so that element's motion is rough from there. No separate long-range electric term is added to the phonons, so the splitting of longitudinal from transverse optical modes is missing at Γ and rough near it.
